# Charges and bonding: Hf8GaMo4, polymorph F3

Hf8GaMo4 is treated as an alloy, with no charges.

Values are for ordering F3-1 (P1) alone. It stands for 100% of this polymorph's weight at 300 K, which includes any orderings that have no DFT of their own.

Bader's analysis divides space at the surfaces across which the electron density has no gradient, so that each nucleus has a basin. The basins were found in the density of all electrons, rebuilt from the projector-augmented waves, with the weights of Yu and Trinkle in critic2. The smooth valence density was then added up in them, since a grid can't resolve the cusps at the nuclei.

The cell has 52 atoms, and these vectors in Å, which fix the axes x, y and z and all fractional coordinates: a₁ = (9.1713, -0.0037, -0.0022); a₂ = (-0.0132, 10.5424, 0.0102); a₃ = (-0.0056, -2.4365, 10.3452). The density is that of r²SCAN+rVV10 in VASP at 600 eV, on a 4×4×3 mesh of k-points, and is tabulated on a grid of 160×180×180 points.

```
       N       E                     dE             d eps       ncg     rms          rms(c)
DAV:   1    -0.199903549912E+04   -0.19990E+04   -0.42356E+01 26816   0.167E+01    0.254E+02
DAV:   2    -0.199946132674E+04   -0.42583E+00   -0.16182E+01 31912   0.116E+01    0.173E+02
DAV:   3    -0.206955241533E+04   -0.70091E+02   -0.21929E+02 33560   0.382E+01    0.473E+01
DAV:   4    -0.199253972031E+04    0.77013E+02   -0.13961E+02 33136   0.349E+01    0.212E+01
DAV:   5    -0.199760650145E+04   -0.50668E+01   -0.47612E+01 30296   0.115E+01    0.308E+01
DAV:   6    -0.199747284978E+04    0.13365E+00   -0.57439E+00 29480   0.590E+00    0.856E+00
DAV:   7    -0.199754112904E+04   -0.68279E-01   -0.89680E-01 30752   0.257E+00    0.739E+00
DAV:   8    -0.199755194982E+04   -0.10821E-01   -0.16612E-01 31680   0.798E-01    0.770E+00
DAV:   9    -0.199756667185E+04   -0.14722E-01   -0.36102E-02 32800   0.421E-01    0.922E+00
DAV:  10    -0.199757854485E+04   -0.11873E-01   -0.62718E-02 31648   0.709E-01    0.685E+00
DAV:  11    -0.199752774528E+04    0.50800E-01   -0.25273E-01 32248   0.148E+00    0.547E+00
DAV:  12    -0.199752572567E+04    0.20196E-02   -0.77052E-02 29040   0.703E-01    0.624E+00
DAV:  13    -0.199752166235E+04    0.40633E-02   -0.13699E-02 30448   0.289E-01    0.582E+00
DAV:  14    -0.199751784428E+04    0.38181E-02   -0.53621E-03 29712   0.194E-01    0.501E+00
DAV:  15    -0.199751329278E+04    0.45515E-02   -0.53857E-03 30016   0.168E-01    0.327E+00
DAV:  16    -0.199751111971E+04    0.21731E-02   -0.50194E-03 30728   0.173E-01    0.210E+00
DAV:  17    -0.199751090258E+04    0.21713E-03   -0.15127E-03 28632   0.119E-01    0.142E+00
DAV:  18    -0.199751055041E+04    0.35217E-03   -0.12392E-03 30768   0.120E-01    0.102E+00
DAV:  19    -0.199751065054E+04   -0.10013E-03   -0.55657E-04 25760   0.798E-02    0.112E+00
DAV:  20    -0.199751070705E+04   -0.56509E-04   -0.18286E-04 23696   0.421E-02    0.121E+00
DAV:  21    -0.199751050245E+04    0.20460E-03   -0.48983E-04 26744   0.549E-02    0.578E-01
DAV:  22    -0.199751048127E+04    0.21178E-04   -0.18986E-04 25008   0.371E-02    0.319E-01
DAV:  23    -0.199751048511E+04   -0.38411E-05   -0.53141E-05 16472   0.213E-02
   1 F= -.19975105E+04 E0= -.19974060E+04  d E =-.209055E+00
```

This is critic2's table, with the atoms in order of atomic number. Volumes are in bohr³, each of 0.14818 Å³. The last column has the valence electrons in each basin, and the columns cp, ncp and mult, which label the sites, aren't used. Nor are Pop and Lap, the sums of the whole density and its Laplacian, which the cusps spoil.

```
* Integrated atomic properties
# Integrable properties 1 to 4
# Id   cp   ncp   Name  Z   mult     Volume            Pop             Lap          electrons
  1    1    1      Ga   31  --   1.34209371E+02  3.48371140E+01 -1.89772405E+00  1.44327076E+01
  2    2    2      Ga   31  --   1.34179983E+02  3.51111073E+01 -2.23322196E+00  1.44316719E+01
  3    3    1      Ga   31  --   1.34154978E+02  3.47261291E+01 -2.01928428E+00  1.44314753E+01
  4    4    2      Ga   31  --   1.34203402E+02  3.47033000E+01 -1.74788436E+00  1.44325124E+01
  5    5    3      Mo   42  --   1.41167245E+02  4.20520628E+01 -7.24487977E-01  1.50113001E+01
  6    6    4      Mo   42  --   1.40544407E+02  6.25369200E+01 -4.43189855E+00  1.50107917E+01
  7    7    5      Mo   42  --   1.41214782E+02  4.16869451E+01 -7.74459173E-01  1.50097357E+01
  8    8    6      Mo   42  --   1.58730688E+02  4.37012525E+01 -4.90614591E-01  1.54575407E+01
  9    9    7      Mo   42  --   1.41147397E+02  4.20261056E+01 -7.21181297E-01  1.50110320E+01
  10   10   8      Mo   42  --   1.40559194E+02  5.93556455E+01 -2.93940747E+00  1.50109817E+01
  11   11   9      Mo   42  --   1.41216208E+02  4.17307865E+01 -8.18784248E-01  1.50099135E+01
  12   12   10     Mo   42  --   1.58764273E+02  4.30918271E+01 -2.74336072E-01  1.54578990E+01
  13   13   3      Mo   42  --   1.41160592E+02  4.20504384E+01 -6.52547071E-01  1.50110095E+01
  14   14   4      Mo   42  --   1.40555892E+02  6.21408772E+01 -4.08770874E+00  1.50112686E+01
  15   15   5      Mo   42  --   1.41213785E+02  4.16955380E+01 -7.72190104E-01  1.50099552E+01
  16   16   6      Mo   42  --   1.58788307E+02  4.38742079E+01 -3.39957949E-01  1.54585108E+01
  17   17   7      Mo   42  --   1.41146206E+02  4.21879305E+01 -7.37489035E-01  1.50112362E+01
  18   18   8      Mo   42  --   1.40553122E+02  5.90464578E+01 -2.87849697E+00  1.50112955E+01
  19   19   9      Mo   42  --   1.41224232E+02  4.17276767E+01 -9.13032492E-01  1.50100165E+01
  20   20   10     Mo   42  --   1.58736788E+02  4.27383099E+01 -2.15757978E-01  1.54574713E+01
  21   21   11     Hf   72  --   1.22220825E+02  7.06731237E+01  4.70602554E+00  1.11895345E+01
  22   22   12     Hf   72  --   1.21071904E+02  6.76897639E+01 -6.60885086E-01  1.12237324E+01
  23   23   13     Hf   72  --   1.22199069E+02  6.81991736E+01  1.55479892E+00  1.11869058E+01
  24   24   14     Hf   72  --   1.17696337E+02  7.12283761E+01  3.96280292E-02  1.12338113E+01
  25   25   15     Hf   72  --   1.25145974E+02  7.02722076E+01  2.35834256E-01  1.13896394E+01
  26   26   16     Hf   72  --   1.17827030E+02  7.04782983E+01  5.98601466E-01  1.12399949E+01
  27   27   17     Hf   72  --   1.20921660E+02  6.79028867E+01  4.72564111E-01  1.12264379E+01
  28   28   18     Hf   72  --   1.25023384E+02  7.04917554E+01  8.46965212E-01  1.13883500E+01
  29   29   19     Hf   72  --   1.22216544E+02  7.03845702E+01  3.86870300E+00  1.11867755E+01
  30   30   20     Hf   72  --   1.21116645E+02  6.75775781E+01 -2.06726056E-01  1.12231804E+01
  31   31   21     Hf   72  --   1.22231302E+02  6.91240524E+01  2.40379217E+00  1.11903428E+01
  32   32   22     Hf   72  --   1.17596757E+02  7.06361054E+01 -4.89533998E-01  1.12293031E+01
  33   33   23     Hf   72  --   1.25140676E+02  7.02631885E+01  1.93581886E-01  1.13865377E+01
  34   34   24     Hf   72  --   1.17877125E+02  7.01971042E+01  3.48108420E-01  1.12439965E+01
  35   35   25     Hf   72  --   1.20886618E+02  6.80404534E+01  2.43765323E-01  1.12271421E+01
  36   36   26     Hf   72  --   1.25065361E+02  6.88993434E+01  6.67923328E-01  1.13938337E+01
  37   37   11     Hf   72  --   1.22220386E+02  7.06865677E+01  4.78951266E+00  1.11894780E+01
  38   38   12     Hf   72  --   1.21049160E+02  6.77739585E+01 -8.11293248E-01  1.12235919E+01
  39   39   13     Hf   72  --   1.22204169E+02  6.82123888E+01  1.60873681E+00  1.11870545E+01
  40   40   14     Hf   72  --   1.17627483E+02  7.13893889E+01  2.02360571E-01  1.12329895E+01
  41   41   15     Hf   72  --   1.25147850E+02  7.02780394E+01  1.93724637E-01  1.13901795E+01
  42   42   16     Hf   72  --   1.17788070E+02  7.05368905E+01  6.00897171E-01  1.12389120E+01
  43   43   17     Hf   72  --   1.20913082E+02  6.79454587E+01  6.03590504E-01  1.12256016E+01
  44   44   18     Hf   72  --   1.25012128E+02  7.04556813E+01  8.06125884E-01  1.13886223E+01
  45   45   19     Hf   72  --   1.22196721E+02  7.02522070E+01  3.60767537E+00  1.11864791E+01
  46   46   20     Hf   72  --   1.21078049E+02  6.75939618E+01 -3.56608479E-01  1.12225052E+01
  47   47   21     Hf   72  --   1.22220930E+02  6.92759353E+01  2.67640679E+00  1.11901167E+01
  48   48   22     Hf   72  --   1.17543891E+02  7.08898288E+01 -4.37639549E-01  1.12279717E+01
  49   49   23     Hf   72  --   1.25101602E+02  7.03890430E+01  1.48043754E-01  1.13853037E+01
  50   50   24     Hf   72  --   1.17900131E+02  7.02435637E+01  3.40440015E-01  1.12444877E+01
  51   51   25     Hf   72  --   1.20862759E+02  6.79661397E+01  1.87496171E-01  1.12267645E+01
  52   52   26     Hf   72  --   1.25026801E+02  6.89541735E+01  6.87848795E-01  1.13920968E+01
------------------------------------------------------------------------------------------------
  Sum                            6.75160128E+03  3.11592184E+03 -4.34839942E-10  6.59999998E+02
```

critic2 took 21.5 s, reading the grids included, with 16 threads (AMD EPYC).

The basins hold 660.000 of the cell's 660 valence electrons, and fill 1000.48 of its 1000.48 Å³. An atom's charge is the valence count that the calculation gives it, less the electrons N in its basin. Its radius is that of a sphere of the basin's volume.

| Site | Atoms | Fractional position | Valence | N | Charge (e) | Volume (Å³) | Radius (Å) |
| --- | --- | --- | --- | --- | --- | --- | --- |
| Hf1 | 2 | 0.003 0.261 0.311 | 12 | 11.190 | +0.810 | 18.11 | 1.63 |
| Hf2 | 2 | 0.172 0.257 0.559 | 12 | 11.224 | +0.776 | 17.94 | 1.62 |
| Hf3 | 2 | 0.002 0.737 0.187 | 12 | 11.187 | +0.813 | 18.11 | 1.63 |
| Hf4 | 2 | 0.333 0.855 0.217 | 12 | 11.233 | +0.767 | 17.44 | 1.61 |
| Hf5 | 2 | 0.371 0.421 0.361 | 12 | 11.390 | +0.610 | 18.54 | 1.64 |
| Hf6 | 2 | 0.334 0.144 0.283 | 12 | 11.239 | +0.761 | 17.46 | 1.61 |
| Hf7 | 2 | 0.171 0.743 0.440 | 12 | 11.226 | +0.774 | 17.92 | 1.62 |
| Hf8 | 2 | 0.371 0.578 0.638 | 12 | 11.389 | +0.611 | 18.53 | 1.64 |
| Hf9 | 2 | 0.503 0.262 0.561 | 12 | 11.187 | +0.813 | 18.11 | 1.63 |
| Hf10 | 2 | 0.672 0.257 0.809 | 12 | 11.223 | +0.777 | 17.94 | 1.62 |
| Hf11 | 2 | 0.502 0.737 0.437 | 12 | 11.190 | +0.810 | 18.11 | 1.63 |
| Hf12 | 2 | 0.833 0.854 0.467 | 12 | 11.229 | +0.771 | 17.42 | 1.61 |
| Hf13 | 2 | 0.870 0.420 0.610 | 12 | 11.386 | +0.614 | 18.54 | 1.64 |
| Hf14 | 2 | 0.834 0.144 0.533 | 12 | 11.244 | +0.756 | 17.47 | 1.61 |
| Hf15 | 2 | 0.671 0.743 0.691 | 12 | 11.227 | +0.773 | 17.91 | 1.62 |
| Hf16 | 2 | 0.872 0.577 0.887 | 12 | 11.393 | +0.607 | 18.53 | 1.64 |
| Ga1 | 2 | 0.114 0.499 0.500 | 13 | 14.432 | -1.432 | 19.88 | 1.68 |
| Ga2 | 2 | 0.614 0.500 0.749 | 13 | 14.432 | -1.432 | 19.89 | 1.68 |
| Mo1 | 2 | 0.086 0.999 0.124 | 14 | 15.011 | -1.011 | 20.92 | 1.71 |
| Mo2 | 2 | 0.338 0.000 0.500 | 14 | 15.011 | -1.011 | 20.83 | 1.71 |
| Mo3 | 2 | 0.086 0.000 0.375 | 14 | 15.010 | -1.010 | 20.93 | 1.71 |
| Mo4 | 2 | 0.129 0.500 0.250 | 14 | 15.458 | -1.458 | 23.53 | 1.78 |
| Mo5 | 2 | 0.586 0.999 0.374 | 14 | 15.011 | -1.011 | 20.92 | 1.71 |
| Mo6 | 2 | 0.838 0.999 0.750 | 14 | 15.011 | -1.011 | 20.83 | 1.71 |
| Mo7 | 2 | 0.586 0.000 0.625 | 14 | 15.010 | -1.010 | 20.93 | 1.71 |
| Mo8 | 2 | 0.629 0.501 0.500 | 14 | 15.458 | -1.458 | 23.52 | 1.78 |

For an error bar the charges were found again in r²SCAN with lighter settings: 500 eV, a 3×3×3 mesh, a grid of 128×150×150 points and no rVV10.

```
* Integrated atomic properties
# Integrable properties 1 to 4
# Id   cp   ncp   Name  Z   mult     Volume            Pop             Lap          electrons
  1    1    1      Ga   31  --   1.34174247E+02  3.18922553E+01  2.53293055E+00  1.44298567E+01
  2    2    2      Ga   31  --   1.34147100E+02  3.10280436E+01 -1.48235456E+00  1.44288224E+01
  3    3    1      Ga   31  --   1.34117062E+02  3.19398124E+01  2.63525616E+00  1.44285214E+01
  4    4    2      Ga   31  --   1.34172226E+02  3.10327195E+01 -1.48058342E+00  1.44297114E+01
  5    5    3      Mo   42  --   1.40938053E+02  4.18406541E+01 -3.91135951E-01  1.50053031E+01
  6    6    4      Mo   42  --   1.39937982E+02  4.53650149E+01  2.53020891E+00  1.49900083E+01
  7    7    5      Mo   42  --   1.40983729E+02  4.42498988E+01  2.48495997E+00  1.50037416E+01
  8    8    6      Mo   42  --   1.58513741E+02  4.17928084E+01 -1.27900343E+00  1.54530724E+01
  9    9    7      Mo   42  --   1.40904219E+02  6.01474755E+01  1.80589897E+01  1.50045468E+01
  10   10   8      Mo   42  --   1.39952905E+02  4.14390541E+01  4.09439140E+00  1.49901783E+01
  11   11   9      Mo   42  --   1.40981761E+02  5.34457384E+01  4.06264827E+00  1.50037641E+01
  12   12   10     Mo   42  --   1.58516782E+02  4.20048118E+01  1.72247803E+00  1.54528939E+01
  13   13   3      Mo   42  --   1.40934092E+02  4.18566941E+01 -4.95380787E-01  1.50050473E+01
  14   14   4      Mo   42  --   1.39941583E+02  4.51974969E+01  2.54278892E+00  1.49902495E+01
  15   15   5      Mo   42  --   1.40986873E+02  4.42214173E+01  2.37872028E+00  1.50041294E+01
  16   16   6      Mo   42  --   1.58549208E+02  4.17928819E+01 -1.29212313E+00  1.54536362E+01
  17   17   7      Mo   42  --   1.40902231E+02  6.59452030E+01  2.34482326E+01  1.50047513E+01
  18   18   8      Mo   42  --   1.39952516E+02  4.14388321E+01  4.22460980E+00  1.49906853E+01
  19   19   9      Mo   42  --   1.40988143E+02  5.36050074E+01  1.96269801E+00  1.50038306E+01
  20   20   10     Mo   42  --   1.58510546E+02  4.19537033E+01  1.82887228E+00  1.54528370E+01
  21   21   11     Hf   72  --   1.22635287E+02  6.65867285E+01 -2.34127823E+00  1.12007814E+01
  22   22   12     Hf   72  --   1.21330230E+02  6.98349114E+01  1.87752429E+00  1.12317211E+01
  23   23   13     Hf   72  --   1.22621982E+02  6.80855280E+01 -2.70577327E+00  1.11982958E+01
  24   24   14     Hf   72  --   1.17826227E+02  6.63223958E+01 -1.02164644E+00  1.12381791E+01
  25   25   15     Hf   72  --   1.24997931E+02  6.94326037E+01 -5.97146442E-01  1.13859572E+01
  26   26   16     Hf   72  --   1.17953386E+02  6.59751786E+01 -1.32788542E+00  1.12442709E+01
  27   27   17     Hf   72  --   1.21194638E+02  7.13216891E+01  9.64665656E-01  1.12348354E+01
  28   28   18     Hf   72  --   1.24876194E+02  6.58127400E+01  3.32352340E-01  1.13847335E+01
  29   29   19     Hf   72  --   1.22602326E+02  6.77637949E+01 -7.03176678E+00  1.11972960E+01
  30   30   20     Hf   72  --   1.21373054E+02  6.70703293E+01 -4.10982942E+00  1.12310947E+01
  31   31   21     Hf   72  --   1.22640049E+02  6.66102261E+01 -1.04626219E+01  1.12013553E+01
  32   32   22     Hf   72  --   1.17745646E+02  7.15957303E+01 -1.77474362E+00  1.12341711E+01
  33   33   23     Hf   72  --   1.25021490E+02  6.64868848E+01  3.14274819E-01  1.13836267E+01
  34   34   24     Hf   72  --   1.18007191E+02  6.85076443E+01 -2.71538599E+00  1.12483545E+01
  35   35   25     Hf   72  --   1.21158929E+02  6.68363100E+01 -2.16340260E+00  1.12355400E+01
  36   36   26     Hf   72  --   1.24918635E+02  6.69665134E+01 -3.60113778E-01  1.13902801E+01
  37   37   11     Hf   72  --   1.22648681E+02  6.66771995E+01 -2.33721821E+00  1.12010526E+01
  38   38   12     Hf   72  --   1.21322500E+02  6.98917484E+01  1.89988926E+00  1.12319583E+01
  39   39   13     Hf   72  --   1.22638816E+02  6.80086711E+01 -2.71889713E+00  1.11987240E+01
  40   40   14     Hf   72  --   1.17758232E+02  6.62557649E+01 -1.03493303E+00  1.12373559E+01
  41   41   15     Hf   72  --   1.25002448E+02  6.92416251E+01 -5.54380469E-01  1.13865607E+01
  42   42   16     Hf   72  --   1.17923459E+02  6.59443618E+01 -1.25321211E+00  1.12433948E+01
  43   43   17     Hf   72  --   1.21200185E+02  7.15124139E+01  1.02083567E+00  1.12343253E+01
  44   44   18     Hf   72  --   1.24844889E+02  6.57272325E+01  3.52726235E-01  1.13845305E+01
  45   45   19     Hf   72  --   1.22593248E+02  6.77145277E+01 -7.01738644E+00  1.11972541E+01
  46   46   20     Hf   72  --   1.21325612E+02  6.72190983E+01 -2.81710917E+00  1.12302136E+01
  47   47   21     Hf   72  --   1.22627814E+02  6.67374091E+01 -1.38015004E+01  1.12010956E+01
  48   48   22     Hf   72  --   1.17690139E+02  7.12808845E+01 -1.79396806E+00  1.12327372E+01
  49   49   23     Hf   72  --   1.24969404E+02  6.63483848E+01  3.53804620E-01  1.13820999E+01
  50   50   24     Hf   72  --   1.18045156E+02  6.89591993E+01 -2.76717361E+00  1.12492264E+01
  51   51   25     Hf   72  --   1.21130232E+02  6.69104198E+01 -2.14764164E+00  1.12350573E+01
  52   52   26     Hf   72  --   1.24872267E+02  6.67055730E+01 -3.48262312E-01  1.13883517E+01
------------------------------------------------------------------------------------------------
  Sum                            6.75160128E+03  3.04253324E+03 -5.04581377E-11  6.60000018E+02
```

critic2 took 10.7 s, reading the grids included, with 16 threads (AMD EPYC).

The error bar is the size of the change in each element's mean. It covers the settings, but neither the functional nor the choice of how to divide space.

| Element | First run (e) | Lighter settings (e) | ± |
| --- | --- | --- | --- |
| Hf | +0.740 | +0.735 | 0.005 |
| Ga | -1.432 | -1.429 | 0.003 |
| Mo | -1.122 | -1.113 | 0.009 |

Hirshfeld's rule divides space otherwise. It shares the density at each point among the atoms in proportion to their free, neutral densities, and usually gives smaller charges. Here it was applied to the smooth valence density of the first run.

```
* Integrated atomic properties
# Integrable properties 1 to 4
# Id   cp   ncp   Name  Z   mult     Volume            Pop             Lap          electrons
  1    1    1      Ga   31  --   9.49591014E+01  3.35081054E+01 -1.01196417E+00  1.30912651E+01
  2    2    2      Ga   31  --   9.49546230E+01  3.37830481E+01 -1.01793597E+00  1.30912247E+01
  3    3    1      Ga   31  --   9.49428676E+01  3.33982406E+01 -1.00932022E+00  1.30911821E+01
  4    4    2      Ga   31  --   9.49563796E+01  3.33743858E+01 -1.00874073E+00  1.30911979E+01
  5    5    3      Mo   42  --   1.13445151E+02  4.10208033E+01 -4.19565048E-01  1.39516883E+01
  6    6    4      Mo   42  --   1.13235108E+02  6.15089279E+01 -4.30380250E-01  1.39543311E+01
  7    7    5      Mo   42  --   1.13477752E+02  4.06572950E+01 -4.19771371E-01  1.39518254E+01
  8    8    6      Mo   42  --   1.17029432E+02  4.22153930E+01 -5.28284409E-01  1.39233269E+01
  9    9    7      Mo   42  --   1.13439113E+02  4.09950515E+01 -4.19378549E-01  1.39516105E+01
  10   10   8      Mo   42  --   1.13241886E+02  5.83274124E+01 -4.30185751E-01  1.39543635E+01
  11   11   9      Mo   42  --   1.13474708E+02  4.07010759E+01 -4.19455711E-01  1.39519040E+01
  12   12   10     Mo   42  --   1.17037657E+02  4.16050941E+01 -5.28091344E-01  1.39231956E+01
  13   13   3      Mo   42  --   1.13445061E+02  4.10195103E+01 -4.19590546E-01  1.39516925E+01
  14   14   4      Mo   42  --   1.13233916E+02  6.11123143E+01 -4.30218846E-01  1.39543708E+01
  15   15   5      Mo   42  --   1.13472306E+02  4.06655989E+01 -4.19504727E-01  1.39518366E+01
  16   16   6      Mo   42  --   1.17039798E+02  4.23868491E+01 -5.29701565E-01  1.39232258E+01
  17   17   7      Mo   42  --   1.13434546E+02  4.11565393E+01 -4.19343586E-01  1.39516831E+01
  18   18   8      Mo   42  --   1.13234220E+02  5.80179381E+01 -4.29984029E-01  1.39542621E+01
  19   19   9      Mo   42  --   1.13476842E+02  4.06978147E+01 -4.19414287E-01  1.39518879E+01
  20   20   10     Mo   42  --   1.17033993E+02  4.12524264E+01 -5.27350080E-01  1.39232805E+01
  21   21   11     Hf   72  --   1.44737758E+02  7.14501430E+01  3.15405418E-01  1.19817901E+01
  22   22   12     Hf   72  --   1.42881139E+02  6.84568084E+01  3.71564613E-01  1.20082733E+01
  23   23   13     Hf   72  --   1.44762679E+02  6.89771988E+01  3.31659650E-01  1.19801175E+01
  24   24   14     Hf   72  --   1.38995533E+02  7.20213037E+01  3.13970650E-01  1.20487408E+01
  25   25   15     Hf   72  --   1.41440205E+02  7.08882099E+01  3.93229831E-01  1.20236298E+01
  26   26   16     Hf   72  --   1.38971327E+02  7.12663546E+01  3.18834463E-01  1.20501017E+01
  27   27   17     Hf   72  --   1.42655554E+02  6.86687369E+01  3.67139703E-01  1.20099558E+01
  28   28   18     Hf   72  --   1.41361778E+02  7.11100668E+01  3.94364736E-01  1.20246942E+01
  29   29   19     Hf   72  --   1.44822362E+02  7.11634427E+01  3.18129543E-01  1.19807740E+01
  30   30   20     Hf   72  --   1.42938112E+02  6.83443327E+01  3.71455477E-01  1.20072357E+01
  31   31   21     Hf   72  --   1.44686781E+02  6.98995828E+01  3.27317555E-01  1.19811229E+01
  32   32   22     Hf   72  --   1.39031391E+02  7.14328778E+01  3.16579545E-01  1.20479843E+01
  33   33   23     Hf   72  --   1.41492228E+02  7.08813401E+01  3.93022389E-01  1.20225747E+01
  34   34   24     Hf   72  --   1.38909435E+02  7.09819573E+01  3.19881079E-01  1.20510290E+01
  35   35   25     Hf   72  --   1.42605961E+02  6.88063912E+01  3.67684399E-01  1.20107828E+01
  36   36   26     Hf   72  --   1.41274140E+02  6.95134835E+01  4.03493151E-01  1.20261580E+01
  37   37   11     Hf   72  --   1.44742629E+02  7.14637991E+01  3.15410073E-01  1.19818817E+01
  38   38   12     Hf   72  --   1.42863245E+02  6.85411936E+01  3.70847065E-01  1.20082697E+01
  39   39   13     Hf   72  --   1.44770121E+02  6.89903568E+01  3.31798385E-01  1.19801177E+01
  40   40   14     Hf   72  --   1.38958856E+02  7.21834590E+01  3.12723763E-01  1.20490341E+01
  41   41   15     Hf   72  --   1.41430795E+02  7.08936081E+01  3.94325263E-01  1.20237330E+01
  42   42   16     Hf   72  --   1.38968709E+02  7.13260172E+01  3.18674558E-01  1.20500163E+01
  43   43   17     Hf   72  --   1.42673835E+02  6.87121300E+01  3.67099407E-01  1.20098306E+01
  44   44   18     Hf   72  --   1.41336048E+02  7.10738545E+01  3.92317258E-01  1.20249730E+01
  45   45   19     Hf   72  --   1.44815945E+02  7.10314209E+01  3.18573512E-01  1.19807308E+01
  46   46   20     Hf   72  --   1.42920805E+02  6.83615422E+01  3.70673195E-01  1.20074209E+01
  47   47   21     Hf   72  --   1.44679545E+02  7.00518131E+01  3.27122603E-01  1.19812662E+01
  48   48   22     Hf   72  --   1.39023270E+02  7.16879548E+01  3.14832940E-01  1.20479713E+01
  49   49   23     Hf   72  --   1.41490015E+02  7.10082800E+01  3.90830051E-01  1.20225127E+01
  50   50   24     Hf   72  --   1.38913101E+02  7.10279830E+01  3.19903831E-01  1.20509912E+01
  51   51   25     Hf   72  --   1.42594962E+02  6.87325217E+01  3.67172714E-01  1.20109627E+01
  52   52   26     Hf   72  --   1.41288553E+02  6.95698518E+01  4.02144374E-01  1.20259674E+01
------------------------------------------------------------------------------------------------
  Sum                            6.75160128E+03  3.11592184E+03  6.48588627E-10  6.59999998E+02
```

critic2 took 56.7 s, reading the grids included, with 16 threads (AMD EPYC).

| Element | Valence | Mean N | Hirshfeld charge (e) | Bader charge (e) |
| --- | --- | --- | --- | --- |
| Hf | 12 | 12.016 | -0.016 | +0.740 |
| Ga | 13 | 13.091 | -0.091 | -1.432 |
| Mo | 14 | 13.945 | +0.055 | -1.122 |

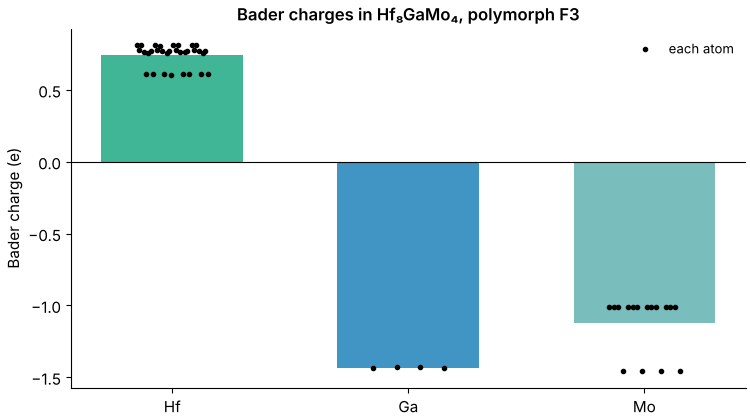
The Bader charge of each atom (dots) and each element's mean (bars).

Neighbours are pairs with no third atom in the sphere that they span, and within 1.2 times either atom's nearest distance, with each distance scaled by the two covalent radii. A contact with under a fifth of the density of the densest one between the same elements is left out, as is one whose line dips twice. Along each pair's straight line the density of all electrons was interpolated, and its least value found. That lies close to the bond critical point of an unbent bond. It is low where closed shells touch, and higher where electrons are shared. Its place divides the distance into two radii.

| Pair | Distance (Å) | In the cell | Least density (e/Å³) | First radius (Å) | Second radius (Å) |
| --- | --- | --- | --- | --- | --- |
| Mo3–Mo6 | 2.635 | 2 | 0.434 | 1.32 | 1.32 |
| Mo2–Mo7 | 2.636 | 2 | 0.434 | 1.32 | 1.32 |
| Mo2–Mo5 | 2.637 | 1 | 0.433 | 1.32 | 1.32 |
| Mo1–Mo6 | 2.638 | 2 | 0.432 | 1.32 | 1.32 |
| Mo2–Mo5 | 2.638 | 1 | 0.433 | 1.32 | 1.32 |
| Mo1–Mo3 | 2.643 | 2 | 0.428 | 1.32 | 1.32 |
| Mo5–Mo7 | 2.643 | 2 | 0.428 | 1.32 | 1.32 |
| Mo1–Mo2 | 2.663 | 2 | 0.414 | 1.33 | 1.33 |
| Mo2–Mo3 | 2.663 | 2 | 0.415 | 1.33 | 1.33 |
| Mo6–Mo7 | 2.663 | 2 | 0.415 | 1.33 | 1.33 |
| Mo5–Mo6 | 2.663 | 1 | 0.414 | 1.33 | 1.33 |
| Mo5–Mo6 | 2.664 | 1 | 0.414 | 1.33 | 1.33 |
| Mo1–Mo3 | 2.671 | 2 | 0.410 | 1.34 | 1.34 |
| Mo5–Mo7 | 2.671 | 1 | 0.410 | 1.34 | 1.34 |
| Mo5–Mo7 | 2.672 | 1 | 0.410 | 1.34 | 1.34 |
| Ga1–Mo4 | 2.660 | 3 | 0.334 | 1.33 | 1.33 |
| Ga2–Mo8 | 2.660 | 2 | 0.335 | 1.33 | 1.33 |
| Ga2–Mo8 | 2.661 | 1 | 0.333 | 1.33 | 1.33 |
| Ga1–Mo4 | 2.662 | 1 | 0.333 | 1.33 | 1.33 |
| Ga2–Mo8 | 2.662 | 1 | 0.333 | 1.33 | 1.33 |
| Hf16–Ga1 | 2.736 | 1 | 0.286 | 1.34 | 1.40 |
| Hf16–Ga1 | 2.737 | 1 | 0.285 | 1.34 | 1.40 |
| Hf8–Ga2 | 2.737 | 1 | 0.285 | 1.34 | 1.40 |
| Hf8–Ga2 | 2.738 | 1 | 0.285 | 1.34 | 1.40 |
| Hf5–Ga2 | 2.739 | 1 | 0.284 | 1.34 | 1.40 |
| Hf5–Ga2 | 2.740 | 1 | 0.284 | 1.34 | 1.40 |
| Hf13–Ga1 | 2.740 | 1 | 0.284 | 1.34 | 1.40 |
| Hf13–Ga1 | 2.741 | 1 | 0.283 | 1.34 | 1.40 |
| Hf8–Ga1 | 2.800 | 2 | 0.264 | 1.37 | 1.43 |
| Hf13–Ga2 | 2.802 | 1 | 0.264 | 1.37 | 1.43 |
| Hf16–Ga2 | 2.802 | 1 | 0.263 | 1.37 | 1.43 |
| Hf13–Ga2 | 2.803 | 1 | 0.263 | 1.37 | 1.43 |
| Hf16–Ga2 | 2.803 | 1 | 0.263 | 1.37 | 1.43 |
| Hf5–Ga1 | 2.805 | 2 | 0.263 | 1.37 | 1.43 |
| Hf2–Ga1 | 2.824 | 2 | 0.242 | 1.38 | 1.44 |
| Hf10–Ga2 | 2.825 | 2 | 0.242 | 1.38 | 1.44 |
| Hf15–Ga2 | 2.827 | 1 | 0.241 | 1.39 | 1.44 |
| Hf7–Ga1 | 2.828 | 2 | 0.241 | 1.39 | 1.44 |
| Hf15–Ga2 | 2.828 | 1 | 0.241 | 1.39 | 1.44 |
| Hf9–Ga2 | 3.001 | 1 | 0.199 | 1.44 | 1.56 |
| Hf9–Ga2 | 3.002 | 1 | 0.199 | 1.44 | 1.56 |
| Hf1–Ga1 | 3.005 | 2 | 0.199 | 1.44 | 1.56 |
| Hf3–Ga1 | 3.006 | 2 | 0.198 | 1.44 | 1.56 |
| Hf11–Ga2 | 3.010 | 2 | 0.198 | 1.44 | 1.57 |
| Hf13–Mo8 | 2.728 | 1 | 0.328 | 1.31 | 1.42 |
| Hf13–Mo8 | 2.729 | 1 | 0.328 | 1.31 | 1.42 |
| Hf5–Mo4 | 2.730 | 1 | 0.328 | 1.31 | 1.42 |
| Hf5–Mo4 | 2.731 | 1 | 0.327 | 1.31 | 1.42 |
| Hf8–Mo4 | 2.732 | 1 | 0.329 | 1.31 | 1.42 |
| Hf8–Mo4 | 2.733 | 1 | 0.329 | 1.31 | 1.42 |
| Hf16–Mo8 | 2.734 | 1 | 0.328 | 1.31 | 1.42 |
| Hf16–Mo8 | 2.735 | 1 | 0.328 | 1.31 | 1.42 |
| Hf16–Mo4 | 2.798 | 2 | 0.312 | 1.34 | 1.45 |
| Hf8–Mo8 | 2.805 | 2 | 0.309 | 1.35 | 1.46 |
| Hf5–Mo8 | 2.814 | 2 | 0.305 | 1.35 | 1.46 |
| Hf13–Mo4 | 2.821 | 1 | 0.303 | 1.35 | 1.47 |
| Hf13–Mo4 | 2.822 | 1 | 0.302 | 1.35 | 1.47 |
| Hf15–Mo8 | 2.897 | 1 | 0.266 | 1.39 | 1.51 |
| Hf15–Mo8 | 2.900 | 1 | 0.265 | 1.39 | 1.51 |
| Hf7–Mo4 | 2.905 | 2 | 0.263 | 1.39 | 1.51 |
| Hf2–Mo4 | 2.910 | 1 | 0.261 | 1.40 | 1.51 |
| Hf2–Mo4 | 2.911 | 1 | 0.261 | 1.40 | 1.51 |
| Hf10–Mo8 | 2.917 | 1 | 0.259 | 1.40 | 1.52 |
| Hf10–Mo8 | 2.918 | 1 | 0.258 | 1.40 | 1.52 |
| Hf11–Mo8 | 2.960 | 1 | 0.246 | 1.42 | 1.54 |
| Hf11–Mo8 | 2.961 | 1 | 0.246 | 1.42 | 1.54 |
| Hf1–Mo4 | 2.969 | 1 | 0.243 | 1.43 | 1.54 |
| Hf1–Mo4 | 2.970 | 1 | 0.243 | 1.43 | 1.54 |
| Hf3–Mo4 | 2.970 | 1 | 0.244 | 1.43 | 1.54 |
| Hf3–Mo4 | 2.971 | 1 | 0.243 | 1.43 | 1.54 |
| Hf9–Mo8 | 2.978 | 1 | 0.241 | 1.43 | 1.55 |
| Hf9–Mo8 | 2.981 | 1 | 0.240 | 1.43 | 1.55 |
| Hf4–Mo1 | 3.021 | 2 | 0.234 | 1.45 | 1.57 |
| Hf14–Mo7 | 3.021 | 1 | 0.234 | 1.45 | 1.57 |
| Hf14–Mo7 | 3.022 | 1 | 0.234 | 1.45 | 1.57 |
| Hf6–Mo3 | 3.024 | 2 | 0.233 | 1.45 | 1.57 |
| Hf12–Mo5 | 3.024 | 2 | 0.233 | 1.45 | 1.57 |
| Hf14–Mo5 | 3.026 | 2 | 0.234 | 1.45 | 1.57 |
| Hf4–Mo3 | 3.027 | 1 | 0.234 | 1.45 | 1.57 |
| Hf4–Mo3 | 3.028 | 1 | 0.234 | 1.45 | 1.57 |
| Hf6–Mo1 | 3.029 | 2 | 0.233 | 1.45 | 1.58 |
| Hf12–Mo7 | 3.030 | 2 | 0.233 | 1.45 | 1.58 |
| Hf14–Mo6 | 3.039 | 1 | 0.234 | 1.46 | 1.58 |
| Hf14–Mo6 | 3.040 | 1 | 0.233 | 1.46 | 1.58 |
| Hf15–Mo6 | 3.040 | 2 | 0.231 | 1.46 | 1.58 |
| Hf6–Mo2 | 3.041 | 2 | 0.233 | 1.46 | 1.58 |
| Hf4–Mo2 | 3.042 | 1 | 0.233 | 1.46 | 1.58 |
| Hf4–Mo2 | 3.043 | 1 | 0.233 | 1.46 | 1.58 |
| Hf12–Mo6 | 3.044 | 1 | 0.233 | 1.46 | 1.58 |
| Hf7–Mo2 | 3.045 | 1 | 0.230 | 1.46 | 1.58 |
| Hf12–Mo6 | 3.045 | 1 | 0.233 | 1.46 | 1.58 |
| Hf14–Mo6 | 3.045 | 1 | 0.229 | 1.46 | 1.58 |
| Hf15–Mo7 | 3.046 | 1 | 0.232 | 1.46 | 1.58 |
| Hf7–Mo2 | 3.046 | 1 | 0.230 | 1.46 | 1.58 |
| Hf14–Mo6 | 3.046 | 1 | 0.229 | 1.46 | 1.58 |
| Hf2–Mo2 | 3.047 | 2 | 0.230 | 1.46 | 1.58 |
| Hf6–Mo2 | 3.047 | 2 | 0.229 | 1.46 | 1.58 |
| Hf7–Mo3 | 3.047 | 2 | 0.232 | 1.46 | 1.58 |
| Hf14–Mo1 | 3.047 | 2 | 0.231 | 1.46 | 1.58 |
| Hf4–Mo2 | 3.047 | 1 | 0.229 | 1.46 | 1.58 |
| Hf15–Mo7 | 3.047 | 1 | 0.232 | 1.46 | 1.58 |
| Hf4–Mo2 | 3.048 | 1 | 0.229 | 1.46 | 1.58 |
| Hf12–Mo6 | 3.048 | 2 | 0.229 | 1.46 | 1.58 |
| Hf6–Mo5 | 3.049 | 2 | 0.231 | 1.46 | 1.59 |
| Hf6–Mo7 | 3.049 | 1 | 0.229 | 1.46 | 1.59 |
| Hf15–Mo5 | 3.049 | 1 | 0.233 | 1.46 | 1.59 |
| Hf14–Mo3 | 3.050 | 2 | 0.229 | 1.46 | 1.59 |
| Hf6–Mo7 | 3.050 | 1 | 0.229 | 1.46 | 1.59 |
| Hf4–Mo5 | 3.051 | 2 | 0.229 | 1.46 | 1.59 |
| Hf12–Mo1 | 3.051 | 2 | 0.229 | 1.46 | 1.59 |
| Hf15–Mo5 | 3.051 | 1 | 0.233 | 1.46 | 1.59 |
| Hf4–Mo7 | 3.051 | 1 | 0.231 | 1.46 | 1.59 |
| Hf2–Mo1 | 3.052 | 2 | 0.230 | 1.46 | 1.59 |
| Hf7–Mo1 | 3.052 | 1 | 0.233 | 1.46 | 1.59 |
| Hf10–Mo5 | 3.052 | 1 | 0.230 | 1.46 | 1.59 |
| Hf10–Mo6 | 3.052 | 1 | 0.229 | 1.46 | 1.59 |
| Hf4–Mo7 | 3.053 | 1 | 0.230 | 1.47 | 1.59 |
| Hf10–Mo6 | 3.053 | 1 | 0.229 | 1.47 | 1.59 |
| Hf7–Mo1 | 3.053 | 1 | 0.233 | 1.47 | 1.59 |
| Hf10–Mo5 | 3.053 | 1 | 0.230 | 1.47 | 1.59 |
| Hf12–Mo3 | 3.055 | 2 | 0.230 | 1.47 | 1.59 |
| Hf2–Mo3 | 3.058 | 2 | 0.231 | 1.47 | 1.59 |
| Hf10–Mo7 | 3.058 | 1 | 0.231 | 1.47 | 1.59 |
| Hf10–Mo7 | 3.061 | 1 | 0.231 | 1.47 | 1.59 |
| Hf1–Mo6 | 3.083 | 2 | 0.226 | 1.48 | 1.60 |
| Hf11–Mo2 | 3.084 | 1 | 0.226 | 1.48 | 1.60 |
| Hf1–Mo3 | 3.085 | 2 | 0.220 | 1.45 | 1.64 |
| Hf9–Mo7 | 3.085 | 1 | 0.220 | 1.45 | 1.64 |
| Hf9–Mo2 | 3.086 | 1 | 0.225 | 1.48 | 1.60 |
| Hf11–Mo2 | 3.086 | 1 | 0.225 | 1.48 | 1.60 |
| Hf9–Mo7 | 3.086 | 1 | 0.220 | 1.45 | 1.64 |
| Hf11–Mo5 | 3.086 | 1 | 0.220 | 1.45 | 1.64 |
| Hf3–Mo1 | 3.087 | 2 | 0.220 | 1.45 | 1.64 |
| Hf11–Mo5 | 3.087 | 1 | 0.220 | 1.45 | 1.64 |
| Hf9–Mo2 | 3.087 | 1 | 0.225 | 1.48 | 1.61 |
| Hf3–Mo6 | 3.088 | 2 | 0.225 | 1.48 | 1.61 |
| Hf1–Mo1 | 3.114 | 2 | 0.219 | 1.46 | 1.65 |
| Hf9–Mo5 | 3.114 | 2 | 0.218 | 1.46 | 1.65 |
| Hf11–Mo7 | 3.116 | 1 | 0.218 | 1.46 | 1.65 |
| Hf3–Mo3 | 3.117 | 1 | 0.218 | 1.46 | 1.65 |
| Hf3–Mo3 | 3.118 | 1 | 0.218 | 1.47 | 1.65 |
| Hf11–Mo7 | 3.118 | 1 | 0.218 | 1.47 | 1.65 |
| Hf13–Hf14 | 2.863 | 1 | 0.217 | 1.43 | 1.43 |
| Hf5–Hf6 | 2.864 | 1 | 0.217 | 1.43 | 1.43 |
| Hf13–Hf14 | 2.864 | 1 | 0.217 | 1.43 | 1.43 |
| Hf5–Hf6 | 2.865 | 1 | 0.217 | 1.43 | 1.43 |
| Hf4–Hf8 | 2.869 | 1 | 0.217 | 1.43 | 1.43 |
| Hf12–Hf16 | 2.870 | 2 | 0.216 | 1.44 | 1.44 |
| Hf4–Hf8 | 2.870 | 1 | 0.216 | 1.44 | 1.44 |
| Hf12–Hf14 | 2.971 | 2 | 0.209 | 1.49 | 1.49 |
| Hf4–Hf6 | 2.971 | 1 | 0.209 | 1.49 | 1.49 |
| Hf4–Hf6 | 2.972 | 1 | 0.209 | 1.49 | 1.49 |
| Hf5–Hf8 | 3.029 | 1 | 0.202 | 1.51 | 1.51 |
| Hf5–Hf8 | 3.030 | 1 | 0.201 | 1.51 | 1.51 |
| Hf13–Hf16 | 3.030 | 2 | 0.201 | 1.51 | 1.51 |
| Hf11–Hf7 | 3.032 | 1 | 0.196 | 1.52 | 1.52 |
| Hf11–Hf7 | 3.033 | 1 | 0.195 | 1.52 | 1.52 |
| Hf15–Hf3 | 3.034 | 2 | 0.195 | 1.52 | 1.52 |
| Hf1–Hf10 | 3.035 | 2 | 0.195 | 1.52 | 1.52 |
| Hf2–Hf9 | 3.036 | 1 | 0.195 | 1.52 | 1.52 |
| Hf2–Hf9 | 3.037 | 1 | 0.195 | 1.52 | 1.52 |
| Hf3–Hf7 | 3.062 | 1 | 0.195 | 1.53 | 1.53 |
| Hf11–Hf15 | 3.062 | 1 | 0.195 | 1.53 | 1.53 |
| Hf3–Hf7 | 3.063 | 1 | 0.195 | 1.53 | 1.53 |
| Hf11–Hf15 | 3.063 | 1 | 0.195 | 1.53 | 1.53 |
| Hf1–Hf2 | 3.065 | 1 | 0.194 | 1.53 | 1.53 |
| Hf10–Hf9 | 3.065 | 1 | 0.194 | 1.53 | 1.53 |
| Hf1–Hf2 | 3.066 | 1 | 0.194 | 1.53 | 1.53 |
| Hf10–Hf9 | 3.066 | 1 | 0.194 | 1.53 | 1.53 |
| Hf10–Hf9 | 3.086 | 1 | 0.190 | 1.54 | 1.54 |
| Hf10–Hf9 | 3.087 | 1 | 0.190 | 1.54 | 1.54 |
| Hf1–Hf2 | 3.089 | 1 | 0.190 | 1.54 | 1.54 |
| Hf1–Hf2 | 3.090 | 1 | 0.190 | 1.54 | 1.54 |
| Hf3–Hf7 | 3.092 | 1 | 0.191 | 1.55 | 1.55 |
| Hf3–Hf7 | 3.093 | 1 | 0.191 | 1.55 | 1.55 |
| Hf11–Hf15 | 3.095 | 1 | 0.191 | 1.55 | 1.55 |
| Hf11–Hf15 | 3.096 | 1 | 0.191 | 1.55 | 1.55 |
| Hf5–Hf8 | 3.184 | 1 | 0.200 | 1.59 | 1.59 |
| Hf13–Hf16 | 3.185 | 2 | 0.200 | 1.59 | 1.59 |
| Hf5–Hf8 | 3.185 | 1 | 0.200 | 1.59 | 1.59 |
| Hf16–Hf3 | 3.223 | 1 | 0.197 | 1.64 | 1.58 |
| Hf16–Hf3 | 3.224 | 1 | 0.197 | 1.64 | 1.58 |
| Hf16–Hf7 | 3.227 | 1 | 0.189 | 1.61 | 1.61 |
| Hf11–Hf8 | 3.229 | 1 | 0.196 | 1.58 | 1.65 |
| Hf16–Hf7 | 3.229 | 1 | 0.189 | 1.61 | 1.61 |
| Hf11–Hf8 | 3.232 | 1 | 0.196 | 1.58 | 1.65 |
| Hf5–Hf9 | 3.233 | 1 | 0.195 | 1.65 | 1.58 |
| Hf15–Hf8 | 3.235 | 2 | 0.188 | 1.62 | 1.62 |
| Hf5–Hf9 | 3.236 | 1 | 0.195 | 1.65 | 1.59 |
| Hf10–Hf5 | 3.240 | 1 | 0.187 | 1.62 | 1.62 |
| Hf1–Hf13 | 3.241 | 1 | 0.194 | 1.59 | 1.65 |
| Hf10–Hf5 | 3.241 | 1 | 0.187 | 1.62 | 1.62 |
| Hf1–Hf13 | 3.242 | 1 | 0.194 | 1.59 | 1.65 |
| Hf12–Hf15 | 3.243 | 1 | 0.174 | 1.62 | 1.62 |
| Hf12–Hf15 | 3.244 | 1 | 0.174 | 1.62 | 1.62 |
| Hf4–Hf7 | 3.246 | 1 | 0.174 | 1.62 | 1.62 |
| Hf13–Hf2 | 3.246 | 1 | 0.187 | 1.62 | 1.62 |
| Hf2–Hf6 | 3.247 | 2 | 0.174 | 1.62 | 1.62 |
| Hf4–Hf7 | 3.247 | 1 | 0.174 | 1.62 | 1.62 |
| Hf13–Hf2 | 3.247 | 1 | 0.186 | 1.62 | 1.62 |
| Hf10–Hf14 | 3.249 | 1 | 0.174 | 1.62 | 1.62 |
| Hf10–Hf14 | 3.250 | 1 | 0.174 | 1.62 | 1.62 |
| Hf12–Hf15 | 3.255 | 1 | 0.180 | 1.63 | 1.63 |
| Hf12–Hf15 | 3.256 | 1 | 0.180 | 1.63 | 1.63 |
| Hf4–Hf7 | 3.260 | 1 | 0.179 | 1.63 | 1.63 |
| Hf4–Hf7 | 3.261 | 1 | 0.179 | 1.63 | 1.63 |
| Hf2–Hf6 | 3.264 | 1 | 0.179 | 1.63 | 1.63 |
| Hf2–Hf6 | 3.265 | 1 | 0.179 | 1.63 | 1.63 |
| Hf11–Hf12 | 3.265 | 1 | 0.173 | 1.67 | 1.60 |
| Hf11–Hf12 | 3.267 | 1 | 0.173 | 1.67 | 1.60 |
| Hf1–Hf6 | 3.268 | 2 | 0.174 | 1.67 | 1.60 |
| Hf3–Hf4 | 3.268 | 1 | 0.173 | 1.63 | 1.63 |
| Hf10–Hf14 | 3.268 | 1 | 0.178 | 1.63 | 1.63 |
| Hf14–Hf9 | 3.269 | 1 | 0.174 | 1.60 | 1.67 |
| Hf3–Hf4 | 3.269 | 1 | 0.173 | 1.63 | 1.63 |
| Hf10–Hf14 | 3.270 | 1 | 0.178 | 1.64 | 1.64 |
| Hf14–Hf9 | 3.271 | 1 | 0.174 | 1.60 | 1.67 |
| Hf11–Hf4 | 3.279 | 1 | 0.177 | 1.64 | 1.64 |
| Hf11–Hf4 | 3.280 | 1 | 0.176 | 1.64 | 1.64 |
| Hf12–Hf3 | 3.280 | 2 | 0.176 | 1.64 | 1.64 |
| Hf1–Hf14 | 3.286 | 1 | 0.176 | 1.64 | 1.64 |
| Hf6–Hf9 | 3.286 | 1 | 0.176 | 1.64 | 1.64 |
| Hf1–Hf14 | 3.287 | 1 | 0.176 | 1.64 | 1.64 |
| Hf6–Hf9 | 3.287 | 1 | 0.176 | 1.64 | 1.64 |
| Hf12–Hf7 | 3.306 | 1 | 0.180 | 1.62 | 1.69 |
| Hf15–Hf4 | 3.306 | 2 | 0.180 | 1.69 | 1.62 |
| Hf14–Hf2 | 3.306 | 1 | 0.180 | 1.62 | 1.69 |
| Hf10–Hf6 | 3.307 | 1 | 0.180 | 1.69 | 1.62 |
| Hf12–Hf7 | 3.307 | 1 | 0.180 | 1.62 | 1.69 |
| Hf10–Hf6 | 3.308 | 1 | 0.180 | 1.69 | 1.62 |
| Hf14–Hf2 | 3.308 | 1 | 0.180 | 1.62 | 1.69 |
| Hf1–Hf14 | 3.319 | 1 | 0.175 | 1.69 | 1.63 |
| Hf1–Hf14 | 3.320 | 1 | 0.175 | 1.69 | 1.63 |
| Hf6–Hf9 | 3.322 | 2 | 0.175 | 1.63 | 1.69 |
| Hf11–Hf4 | 3.325 | 2 | 0.175 | 1.70 | 1.63 |
| Hf12–Hf3 | 3.328 | 2 | 0.175 | 1.63 | 1.70 |
| Hf11–Hf8 | 3.455 | 1 | 0.165 | 1.69 | 1.76 |
| Hf11–Hf8 | 3.456 | 1 | 0.165 | 1.69 | 1.76 |
| Hf16–Hf3 | 3.458 | 1 | 0.165 | 1.76 | 1.69 |
| Hf1–Hf13 | 3.459 | 2 | 0.165 | 1.69 | 1.76 |
| Hf11–Hf5 | 3.459 | 1 | 0.144 | 1.66 | 1.80 |
| Hf16–Hf3 | 3.459 | 1 | 0.165 | 1.76 | 1.69 |
| Hf1–Hf16 | 3.461 | 1 | 0.145 | 1.66 | 1.80 |
| Hf11–Hf5 | 3.461 | 1 | 0.144 | 1.66 | 1.80 |
| Hf5–Hf9 | 3.462 | 1 | 0.165 | 1.77 | 1.70 |
| Hf1–Hf16 | 3.462 | 1 | 0.145 | 1.66 | 1.80 |
| Hf8–Hf9 | 3.462 | 1 | 0.144 | 1.80 | 1.66 |
| Hf13–Hf3 | 3.462 | 1 | 0.143 | 1.80 | 1.66 |
| Hf5–Hf9 | 3.463 | 1 | 0.165 | 1.77 | 1.70 |
| Hf13–Hf3 | 3.464 | 1 | 0.143 | 1.80 | 1.66 |
| Hf8–Hf9 | 3.465 | 1 | 0.144 | 1.80 | 1.66 |
| Hf10–Hf13 | 3.523 | 1 | 0.162 | 1.73 | 1.80 |
| Hf2–Hf5 | 3.524 | 1 | 0.161 | 1.73 | 1.80 |
| Hf2–Hf5 | 3.525 | 1 | 0.161 | 1.73 | 1.80 |
| Hf10–Hf13 | 3.525 | 1 | 0.162 | 1.73 | 1.80 |
| Hf7–Hf8 | 3.531 | 1 | 0.161 | 1.73 | 1.80 |
| Hf15–Hf16 | 3.532 | 1 | 0.161 | 1.73 | 1.80 |
| Hf7–Hf8 | 3.533 | 1 | 0.161 | 1.73 | 1.80 |
| Hf15–Hf16 | 3.533 | 1 | 0.161 | 1.73 | 1.80 |

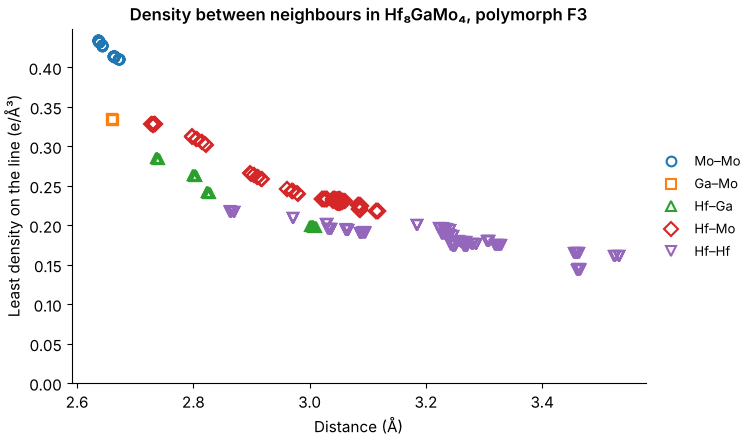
The least electron density on the straight line between each pair of neighbours, against their distance.

This is the density in e/Å³ along the densest contact of each pair of elements, against the share of the way from the first atom to the second.

| Share | Mo–Mo, 2.64 Å | Ga–Mo, 2.66 Å | Hf–Ga, 2.74 Å | Hf–Mo, 2.73 Å | Hf–Hf, 2.86 Å |
| --- | --- | --- | --- | --- | --- |
| 0.15 | 11.6 | 19 | 24.4 | 24.5 | 20.2 |
| 0.20 | 6.32 | 5.43 | 8.23 | 8.27 | 6.98 |
| 0.25 | 3.56 | 1.8 | 3.59 | 3.64 | 2.94 |
| 0.30 | 1.84 | 0.831 | 1.58 | 1.64 | 1.26 |
| 0.35 | 0.995 | 0.523 | 0.739 | 0.788 | 0.581 |
| 0.40 | 0.619 | 0.402 | 0.414 | 0.456 | 0.328 |
| 0.45 | 0.472 | 0.351 | 0.305 | 0.344 | 0.239 |
| 0.50 | 0.434 | 0.335 | 0.286 | 0.333 | 0.217 |
| 0.55 | 0.473 | 0.36 | 0.307 | 0.388 | 0.239 |
| 0.60 | 0.62 | 0.473 | 0.359 | 0.532 | 0.328 |
| 0.65 | 0.996 | 0.794 | 0.471 | 0.87 | 0.584 |
| 0.70 | 1.84 | 1.57 | 0.738 | 1.62 | 1.26 |
| 0.75 | 3.56 | 3.23 | 1.58 | 3.21 | 2.95 |
| 0.80 | 6.33 | 6.01 | 4.73 | 5.89 | 6.98 |
| 0.85 | 11.6 | 11.2 | 17.1 | 10.5 | 20.1 |

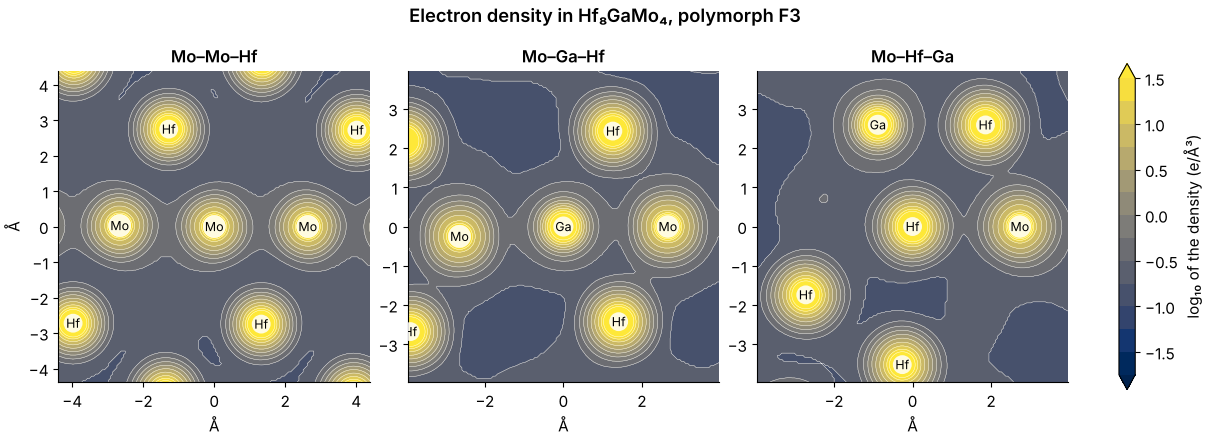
The density of all electrons in planes through Mo–Mo–Hf, Mo–Ga–Hf and Mo–Hf–Ga, with contours a quarter of a decade apart. Atoms within 0.35 Å of a plane are labelled.

The electron localisation function, ELF, is near 1 where electrons pair, 0.5 in a uniform gas, and near 0 between closed shells. It was found from the smooth valence orbitals on a grid of 56×64×64 points, so it is only qualitative near a nucleus, and means nothing inside the cores. These are its values along the same lines.

| Share | Mo–Mo | Ga–Mo | Hf–Ga | Hf–Mo | Hf–Hf |
| --- | --- | --- | --- | --- | --- |
| 0.25 | 0.77 | 0.20 | 0.81 | 0.81 | 0.77 |
| 0.30 | 0.62 | 0.23 | 0.61 | 0.61 | 0.52 |
| 0.35 | 0.41 | 0.27 | 0.30 | 0.33 | 0.24 |
| 0.40 | 0.29 | 0.37 | 0.15 | 0.18 | 0.13 |
| 0.45 | 0.26 | 0.41 | 0.17 | 0.17 | 0.12 |
| 0.50 | 0.27 | 0.28 | 0.29 | 0.22 | 0.13 |
| 0.55 | 0.26 | 0.17 | 0.42 | 0.27 | 0.12 |
| 0.60 | 0.29 | 0.15 | 0.40 | 0.31 | 0.13 |
| 0.65 | 0.41 | 0.26 | 0.28 | 0.42 | 0.25 |
| 0.70 | 0.62 | 0.50 | 0.23 | 0.61 | 0.53 |
| 0.75 | 0.77 | 0.71 | 0.20 | 0.76 | 0.78 |

| Pair | Mean ELF where the density is least |
| --- | --- |
| Mo–Mo | 0.26 |
| Ga–Mo | 0.28 |
| Hf–Ga | 0.26 |
| Hf–Mo | 0.26 |
| Hf–Hf | 0.29 |

Its maxima above 0.6 that lie over 0.45 Å from every nucleus mark bonding pairs, lone pairs, or the closed outer shell of an anion or a cation. One this close to a heavy atom can lie inside its core. In a void with almost no density the function is unreliable. This is the highest beside each site.

| Nearest site | ELF | Fractional position | Distance (Å) | Next nearest | Its distance (Å) |
| --- | --- | --- | --- | --- | --- |
| Hf1 | 0.87 | 0.018 0.234 0.766 | 0.52 | Hf2 | 2.67 |
| Hf9 | 0.87 | 0.518 0.234 0.516 | 0.52 | Mo5 | 2.67 |
| Hf3 | 0.87 | 0.982 0.781 0.688 | 0.50 | Mo6 | 2.61 |
| Hf11 | 0.87 | 0.500 0.766 0.484 | 0.52 | Mo7 | 2.70 |
| Hf15 | 0.87 | 0.643 0.766 0.656 | 0.54 | Mo7 | 2.62 |
| Hf7 | 0.87 | 0.143 0.766 0.906 | 0.54 | Mo3 | 2.62 |
| Hf2 | 0.87 | 0.179 0.203 0.047 | 0.55 | Mo2 | 2.55 |
| Hf10 | 0.87 | 0.679 0.219 0.266 | 0.54 | Mo7 | 2.59 |
| Hf8 | 0.87 | 0.411 0.594 0.672 | 0.51 | Ga2 | 2.35 |
| Hf16 | 0.87 | 0.911 0.594 0.422 | 0.51 | Ga1 | 2.35 |
| Hf13 | 0.87 | 0.911 0.406 0.078 | 0.50 | Ga1 | 2.35 |
| Hf5 | 0.87 | 0.411 0.406 0.328 | 0.50 | Ga2 | 2.35 |
| Hf4 | 0.87 | 0.357 0.859 0.672 | 0.53 | Mo2 | 2.61 |
| Hf12 | 0.87 | 0.857 0.859 0.422 | 0.54 | Mo6 | 2.61 |
| Hf6 | 0.87 | 0.375 0.125 0.250 | 0.52 | Mo7 | 2.54 |
| Hf14 | 0.87 | 0.875 0.125 0.500 | 0.52 | Mo3 | 2.54 |
| Mo4 | 0.82 | 0.089 0.484 0.781 | 0.54 | Ga1 | 2.30 |
| Mo8 | 0.82 | 0.589 0.484 0.531 | 0.55 | Ga2 | 2.30 |
| Mo3 | 0.82 | 0.071 0.047 0.391 | 0.51 | Mo6 | 2.59 |
| Mo7 | 0.82 | 0.571 0.047 0.641 | 0.50 | Mo2 | 2.59 |
| Mo6 | 0.82 | 0.839 0.047 0.250 | 0.50 | Mo1 | 2.62 |
| Mo2 | 0.82 | 0.339 0.047 0.000 | 0.50 | Mo5 | 2.62 |
| Mo5 | 0.82 | 0.643 0.000 0.859 | 0.54 | Mo6 | 2.14 |
| Mo1 | 0.82 | 0.143 0.000 0.109 | 0.54 | Mo2 | 2.14 |

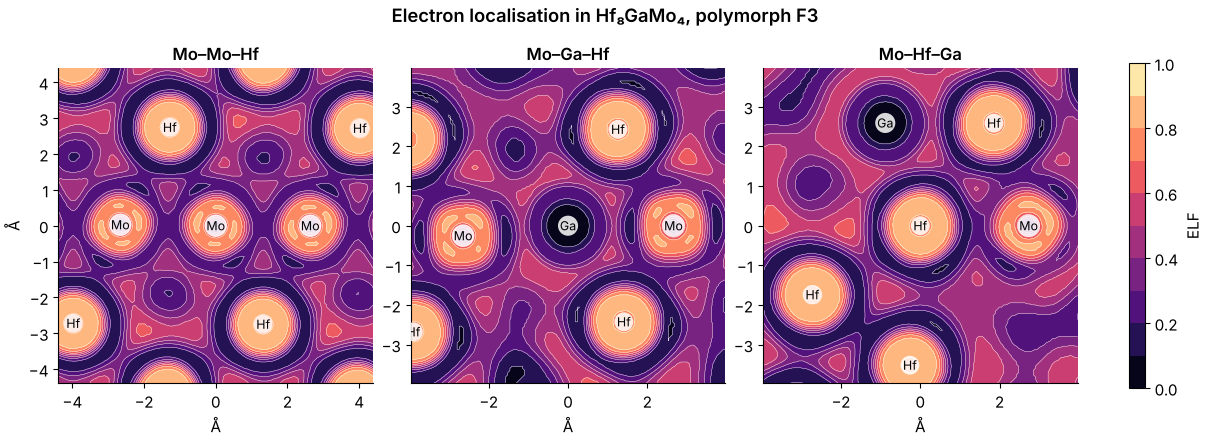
The electron localisation function of the valence electrons in planes through Mo–Mo–Hf, Mo–Ga–Hf and Mo–Hf–Ga. Atoms within 0.35 Å of a plane are labelled, and values inside their cores mean nothing. Any specks or ragged edges where the density is low are numerical noise.

VASP averages an electron's electrostatic energy in the smooth density over a small sphere round each nucleus. Between atoms of one element, a lower energy tends to bind the core electrons more tightly. It isn't a core level, which also feels exchange and correlation, and the true shape of the atom's own shells inside its sphere. So calculated core levels can split by more or less. These are VASP's values in eV, with the atoms in order of atomic number.

```
 average (electrostatic) potential at core
       1-110.9487       2-110.9495       3-110.9488       4-110.9494       5-103.0970
       6-103.0799       7-103.0966       8-103.0383       9-103.0979      10-103.0798
      11-103.0959      12-103.0394      13-103.0974      14-103.0796      15-103.0965
      16-103.0406      17-103.0974      18-103.0803      19-103.0957      20-103.0384
      21 -88.8073      22 -88.6929      23 -88.8179      24 -88.5043      25 -88.6815
      26 -88.4988      27 -88.6853      28 -88.6719      29 -88.8126      30 -88.6962
      31 -88.8130      32 -88.5078      33 -88.6877      34 -88.4947      35 -88.6803
      36 -88.6634      37 -88.8060      38 -88.6905      39 -88.8168      40 -88.5021
      41 -88.6805      42 -88.4984      43 -88.6849      44 -88.6709      45 -88.8108
      46 -88.6960      47 -88.8117      48 -88.5076      49 -88.6875      50 -88.4933
      51 -88.6804      52 -88.6652
```

| Site | Energy at the core (eV) | Below the element's mean (eV) | Madelung potential of the Bader charges (V) |
| --- | --- | --- | --- |
| Hf1 | -88.807 | +0.14 | -5.00 |
| Hf2 | -88.692 | +0.02 | -5.19 |
| Hf3 | -88.817 | +0.15 | -5.01 |
| Hf4 | -88.503 | -0.17 | -5.75 |
| Hf5 | -88.681 | +0.01 | -4.72 |
| Hf6 | -88.499 | -0.17 | -5.69 |
| Hf7 | -88.685 | +0.02 | -5.19 |
| Hf8 | -88.671 | 0.00 | -4.77 |
| Hf9 | -88.812 | +0.14 | -4.99 |
| Hf10 | -88.696 | +0.03 | -5.16 |
| Hf11 | -88.812 | +0.14 | -5.02 |
| Hf12 | -88.508 | -0.16 | -5.77 |
| Hf13 | -88.688 | +0.02 | -4.75 |
| Hf14 | -88.494 | -0.18 | -5.67 |
| Hf15 | -88.680 | +0.01 | -5.22 |
| Hf16 | -88.664 | -0.01 | -4.74 |
| Ga1 | -110.949 | 0.00 | +10.30 |
| Ga2 | -110.949 | 0.00 | +10.30 |
| Mo1 | -103.097 | +0.02 | +4.12 |
| Mo2 | -103.080 | 0.00 | +4.16 |
| Mo3 | -103.097 | +0.02 | +4.10 |
| Mo4 | -103.039 | -0.04 | +10.45 |
| Mo5 | -103.098 | +0.02 | +4.12 |
| Mo6 | -103.080 | 0.00 | +4.16 |
| Mo7 | -103.096 | +0.02 | +4.10 |
| Mo8 | -103.039 | -0.04 | +10.45 |

The Madelung potentials are Ewald sums over point charges at the other nuclei. A higher one binds electrons more tightly, but it leaves out the atom's own charge and the shapes of its neighbours, so it need not follow small shifts. Their energy, E = ½ Σ qV, is -2.82 eV per atom with the Bader charges.
